# Phonon polaritons: LiScAlPbBr9, polymorph F1

The nominal charges in LiScAlPbBr9 are Li +1, Sc +3, Al +3, Pb +2 and Br -1.

The state of this polymorph that was run is F1-1.

The modes are from r²SCAN+rVV10, and the response to a field from r²SCAN, in our DFT code.

Light and a polar vibration of the same frequency mix into a phonon polariton. Its wave vector is k = 2πν√ε(ν), where ε(ν) is ε∞ plus each mode's S/(ν₀² − ν²). The strengths S follow from the Born charges and the modes, and are printed in the log of the infrared spectrum.

With ε∞ of 3.688, 3.448 and 3.491 along x, y and z, and without damping, these give the following. A dash marks a negative permittivity, at which no wave travels. Only the diagonal is used, which is approximate in a crystal of this low symmetry.

| cm⁻¹ | ε xx | ε yy | ε zz | k/2π along x, y, z's fields (cm⁻¹) |
| --- | --- | --- | --- | --- |
| 5.4 | 9.53 | 6.47 | 7.17 | 17 14 14 |
| 10.4 | 9.61 | 6.55 | 7.24 | 32 27 28 |
| 15.4 | 9.75 | 6.75 | 7.40 | 48 40 42 |
| 20.4 | 10.04 | 7.80 | 8.01 | 65 57 58 |
| 25.4 | 11.78 | 7.37 | 9.98 | 87 69 80 |
| 30.4 | 9.40 | 6.44 | 4.89 | 93 77 67 |
| 35.4 | 10.48 | 6.91 | 7.70 | 115 93 98 |
| 40.4 | 11.33 | 8.44 | 7.16 | 136 117 108 |
| 45.4 | 13.80 | 14.50 | 9.64 | 169 173 141 |
| 50.4 | 15.33 | 8.57 | 4.07 | 197 148 102 |
| 55.4 | 10.50 | 5.41 | 11.77 | 180 129 190 |
| 60.4 | -53.62 | -66.27 | -26.88 | – – – |
| 65.4 | 32.20 | 4.75 | 8.98 | 371 143 196 |
| 70.4 | -83.12 | -17.86 | 5.45 | – – 164 |
| 75.4 | 3.57 | 4.71 | -1.02 | 142 164 – |
| 80.4 | 3.71 | 6.08 | 3.64 | 155 198 153 |
| 85.4 | 31.29 | 19.31 | 6.37 | 478 375 216 |
| 90.4 | 4.93 | -4.62 | 0.97 | 201 – 89 |
| 95.4 | 9.28 | 5.43 | 7.12 | 291 222 255 |
| 100.4 | 10.50 | 32.32 | 77.40 | 325 571 883 |
| 105.4 | 14.58 | 8.21 | 5.74 | 402 302 252 |
| 110.4 | 54.34 | 1.78 | 2.48 | 814 147 174 |
| 115.4 | -7.13 | 2.80 | 6.00 | – 193 283 |
| 120.4 | 2.96 | 1.78 | 10.40 | 207 161 388 |
| 125.4 | 3.13 | 3.20 | 3.78 | 222 224 244 |
| 130.4 | 4.81 | 2.55 | 6.76 | 286 208 339 |
| 135.4 | -1.76 | 3.45 | 3.40 | – 251 250 |
| 140.4 | 3.30 | 3.63 | 4.41 | 255 267 295 |
| 145.4 | 4.45 | 3.75 | 3.62 | 307 282 277 |
| 150.4 | 6.08 | 3.99 | 4.24 | 371 300 310 |
| 155.4 | 8.15 | 4.20 | 4.72 | 444 319 338 |
| 160.4 | 16.17 | 4.53 | 5.33 | 645 341 370 |
| 165.4 | 62.50 | 10.74 | 22.03 | 1308 542 776 |
| 170.4 | 480.14 | 80.64 | 116.04 | 3734 1530 1836 |
| 175.4 | 4.23 | 4.21 | 5.72 | 361 360 419 |
| 180.4 | 7.40 | 4.54 | 7.09 | 491 384 480 |
| 185.4 | 12.19 | 4.82 | 10.55 | 647 407 602 |
| 190.4 | -16.47 | 4.13 | -23.51 | – 387 – |
| 195.4 | 15.97 | 5.00 | 1.13 | 781 437 207 |
| 200.4 | -22.19 | 4.99 | 3.13 | – 447 354 |
| 205.4 | -2.76 | 5.37 | 4.39 | – 476 430 |
| 210.4 | 1.20 | 5.68 | 4.59 | 231 501 451 |
| 215.4 | 3.87 | 6.09 | 5.55 | 424 531 508 |
| 220.4 | 7.19 | 6.66 | 6.57 | 591 569 565 |
| 225.4 | 19.98 | 7.79 | 8.99 | 1007 629 676 |
| 230.4 | -1.20 | 8.13 | 7.72 | – 657 640 |
| 235.4 | 6.97 | 11.03 | 12.58 | 621 782 835 |
| 240.4 | -7.20 | 21.99 | 17.50 | – 1127 1006 |
| 245.4 | -13.31 | -33.89 | -29.18 | – – – |
| 250.4 | -3.76 | -4.45 | -4.21 | – – – |
| 255.4 | -1.56 | -0.40 | -0.27 | – – – |
| 260.4 | -0.10 | 1.45 | 2.62 | – 314 422 |
| 265.4 | -0.31 | 2.31 | -0.49 | – 403 – |
| 270.4 | 0.75 | 3.62 | 1.87 | 234 514 370 |
| 275.4 | 4.34 | 16.72 | 5.19 | 574 1126 627 |
| 280.4 | 9.86 | 33.66 | 13.18 | 881 1627 1018 |
| 285.4 | -0.02 | -1.98 | 1.69 | – – 371 |
| 290.4 | 0.89 | 0.63 | 3.22 | 275 230 521 |
| 295.4 | 1.30 | 1.55 | 4.66 | 337 367 637 |
| 300.4 | 1.58 | 2.12 | 8.32 | 377 437 866 |
| 305.4 | 1.74 | 1.56 | -32.50 | 403 381 – |
| 310.4 | 1.95 | 2.47 | -2.16 | 434 488 – |
| 315.4 | 2.11 | 2.73 | 0.12 | 458 521 110 |
| 320.4 | 2.25 | 2.93 | 1.03 | 481 548 325 |
| 325.4 | 2.38 | 3.11 | 1.54 | 502 574 404 |
| 330.4 | 2.50 | 3.27 | 1.89 | 523 598 455 |
| 335.4 | 2.62 | 3.44 | 2.16 | 543 622 493 |
| 340.4 | 2.74 | 3.61 | 2.38 | 563 647 525 |
| 345.4 | 2.86 | 3.80 | 2.56 | 584 673 553 |
| 350.4 | 2.98 | 4.01 | 2.73 | 605 702 579 |
| 355.4 | 3.13 | 4.28 | 2.90 | 629 735 605 |
| 360.4 | 3.31 | 4.62 | 3.06 | 656 775 631 |
| 365.4 | 3.57 | 5.11 | 3.24 | 690 826 658 |
| 370.4 | 4.08 | 5.91 | 3.46 | 748 900 689 |
| 375.4 | 7.45 | 7.77 | 3.99 | 1025 1046 750 |
| 380.4 | 2.04 | 11.19 | 3.72 | 544 1273 734 |
| 385.4 | 4.88 | 652.30 | 8.30 | 852 9843 1110 |
| 390.4 | 4.05 | -5.20 | 4.72 | 785 – 848 |
| 395.4 | 6.45 | -0.73 | 6.59 | 1005 – 1015 |
| 400.4 | -2.50 | 0.70 | 1.79 | – 336 536 |
| 405.4 | 2.16 | 2.62 | 8.15 | 595 656 1157 |
| 410.4 | 4.62 | 0.14 | 1.54 | 882 155 509 |
| 415.4 | -0.57 | 1.04 | -3.24 | – 424 – |
| 420.4 | 3.26 | 3.87 | 4.87 | 759 827 928 |
| 425.4 | 1.48 | 1.21 | 0.01 | 518 467 35 |
| 430.4 | 1.95 | 1.68 | 1.02 | 602 559 435 |
| 435.4 | 2.18 | 1.92 | 1.48 | 643 603 529 |
| 440.4 | 2.33 | 2.08 | 1.76 | 673 635 584 |
| 445.4 | 2.45 | 2.20 | 1.95 | 697 660 622 |
| 450.4 | 2.53 | 2.30 | 2.10 | 717 682 653 |
| 455.4 | 2.60 | 2.38 | 2.22 | 735 702 678 |
| 460.4 | 2.66 | 2.45 | 2.31 | 752 720 700 |
| 465.4 | 2.72 | 2.51 | 2.39 | 767 737 720 |
| 470.4 | 2.76 | 2.56 | 2.46 | 782 752 738 |
| 475.4 | 2.80 | 2.60 | 2.52 | 796 767 754 |
| 480.4 | 2.84 | 2.65 | 2.57 | 810 782 770 |
| 485.4 | 2.87 | 2.68 | 2.61 | 823 795 785 |
| 490.4 | 2.90 | 2.72 | 2.66 | 836 809 799 |
| 495.4 | 2.93 | 2.75 | 2.69 | 848 822 813 |
| 500.4 | 2.96 | 2.78 | 2.73 | 861 834 826 |
| 505.4 | 2.98 | 2.81 | 2.76 | 873 847 839 |
| 510.4 | 3.00 | 2.83 | 2.79 | 885 859 852 |
| 515.4 | 3.02 | 2.85 | 2.81 | 896 871 864 |
| 520.4 | 3.04 | 2.87 | 2.84 | 908 882 876 |
| 525.4 | 3.06 | 2.89 | 2.86 | 920 894 888 |
| 530.4 | 3.08 | 2.91 | 2.88 | 931 905 900 |

Where some of the whole tensor's principal values are negative and others positive the crystal is hyperbolic, and guides light on cones. These are the ranges over which the number of negative values stays the same, leaving out those narrower than 3 cm⁻¹:

| From (cm⁻¹) | To (cm⁻¹) | Signs |
| --- | --- | --- |
| 111 | 115 | one principal value negative |
| 118 | 122 | one principal value negative |
| 170 | 174 | one principal value negative |
| 190 | 196 | one principal value negative |
| 199 | 208 | one principal value negative |
| 227 | 231 | one principal value negative |
| 244 | 261 | two negative |
| 263 | 275 | one principal value negative |
| 281 | 291 | one principal value negative |
| 305 | 315 | one principal value negative |
| 385 | 398 | one principal value negative |
| 399 | 404 | one principal value negative |
| 408 | 413 | one principal value negative |
| 414 | 419 | one principal value negative |
| 421 | 428 | one principal value negative |

A flat face binds a surface polariton near where ε rises through −1, and a small sphere resonates where it rises through −2. Taking each axis as if it were isotropic, and leaving out crossings that lie within 1 cm⁻¹ of a mode with strength along that axis:

| Axis | ε = −1 (cm⁻¹) | ε = −2 (cm⁻¹) |
| --- | --- | --- |
| x | 135, 164, 172, 191, 233, 242, 257, 264, 284, 378, 401, 415 | 72, 164, 172, 191, 206, 230, 233, 242, 254, 283, 378, 401, 415 |
| y | 54, 59, 91, 254, 287, 395, 410 | 91, 253, 285, 393, 409 |
| z | 59, 193, 254, 265, 283, 312, 400, 410, 417, 424 | 59, 193, 253, 265, 282, 311, 410, 416, 423 |

With a break of under 0.5 cm⁻¹ taken as none, the widest band in which ε is under −1 is 243.9–257.3 cm⁻¹ along x, 243.9–254.3 cm⁻¹ along y and 243.9–254.1 cm⁻¹ along z. Such a band can end within 1 cm⁻¹ of a mode, and so at a crossing that the table leaves out.

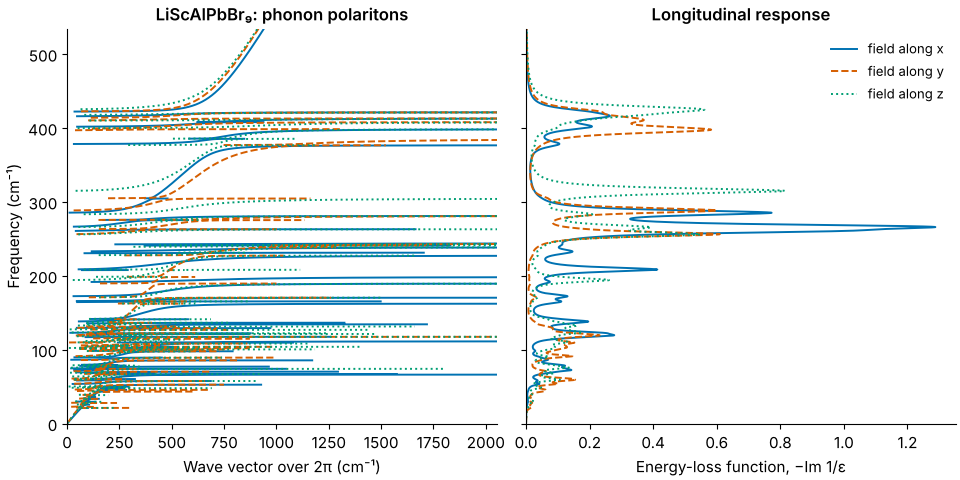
Left: the dispersion of light in polymorph F1 of LiScAlPbBr9, without damping, for a field along each Cartesian axis. No wave travels where a curve is missing. Right: the energy-loss function with the assumed widths, which peaks at the longitudinal frequencies.

The widest ranges over which it is hyperbolic without a break, on a grid with steps of 0.09 cm⁻¹, are 241–263, 263–277 and 385–398 cm⁻¹.
